# Native point defects: TlPPo3, polymorph S2 (part 1 of 2)

The nominal charges in TlPPo3 are Tl +1, P +5 and Po -2.

## The set-up

The host is state S2. Its space group is P1, with 40 atoms in its smallest cell.

Each defect is put in a supercell of 80 atoms, whose edges are 12.95, 13.61 and 16.33 Å and whose angles are 97.9°, 90.8° and 103.6°. A defect lies 12.95 Å from its nearest image. The supercell's vectors are the rows (2, 0, 0), (0, 1, 0) and (0, 0, 1) in the small cell's. The cell is held at the perfect crystal's size and shape, as suits a dilute defect, and all the atoms move, with no symmetry imposed.

The energies are from VASP in r²SCAN+rVV10, with plane waves to 330 eV and lighter PAW datasets than the crystal's own relaxation had, as is usual for supercells. The supercell's k-mesh is 2×2×2, with a Gaussian smearing of 0.1 eV. The atoms are relaxed on it. A mesh with one more point along each axis then gives the energies that are used, and the difference measures their error. VASP's output for the small cell, with these settings, ended as follows.

```
       N       E                     dE             d eps       ncg     rms          rms(c)
...
DAV:   9    -0.191058714519E+04    0.19442E-03   -0.96697E-03 11450   0.394E-01    0.509E-01
DAV:  10    -0.191058731386E+04   -0.16867E-03   -0.26566E-03 10480   0.125E-01    0.566E-01
DAV:  11    -0.191058735431E+04   -0.40451E-04   -0.27178E-04 11020   0.821E-02    0.399E-01
DAV:  12    -0.191058738176E+04   -0.27445E-04   -0.44336E-05  7240   0.226E-02    0.455E-01
DAV:  13    -0.191058721110E+04    0.17065E-03   -0.11795E-04  9450   0.552E-02    0.348E-01
DAV:  14    -0.191058709184E+04    0.11926E-03   -0.57811E-04 10920   0.837E-02    0.876E-02
DAV:  15    -0.191058712063E+04   -0.28784E-04   -0.16245E-04  8900   0.297E-02    0.855E-02
DAV:  16    -0.191058711952E+04    0.11114E-05   -0.70891E-06  5280   0.773E-03
   1 F= -.19105871E+04 E0= -.19105575E+04  d E =-.591846E-01

  free  energy   TOTEN  =     -1910.58711952 eV
  energy  without entropy=    -1910.52793489  energy(sigma->0) =    -1910.55752720
```

The perfect supercell's runs took 78 min of wall time on 16 CPU cores. VASP's last iterations for it, and its energy in eV, were these.

```
       N       E                     dE             d eps       ncg     rms          rms(c)
...
DAV:   2    -0.382230059630E+04   -0.31408E-01   -0.13985E+00 12840   0.297E+00    0.765E+00
DAV:   3    -0.382229585747E+04    0.47388E-02   -0.31635E-01  9864   0.141E+00    0.190E+00
DAV:   4    -0.382230003296E+04   -0.41755E-02   -0.46919E-02 11216   0.523E-01    0.989E-01
DAV:   5    -0.382229894564E+04    0.10873E-02   -0.47743E-03 11264   0.180E-01    0.683E-01
DAV:   6    -0.382229893769E+04    0.79523E-05   -0.40091E-03 10192   0.169E-01    0.162E-01
DAV:   7    -0.382229897798E+04   -0.40296E-04   -0.67375E-04  7952   0.696E-02
   1 F= -.38222990E+04 E0= -.38222579E+04  d E =-.821426E-01

  free  energy   TOTEN  =     -3822.29897798 eV
  energy  without entropy=    -3822.21683533  energy(sigma->0) =    -3822.25790666
```

With the second sampling of k, which measures the error of the first, it gave this.

```
   1 F= -.38212857E+04 E0= -.38212012E+04  d E =-.169018E+00
```

With these settings the largest force in the small cell was 0.252 eV/Å, so its atoms were relaxed again, which left 0.338 eV/Å on a 5×3×2 mesh. All the work on the small cell took 48 min of wall time on 60 CPU cores. The perfect supercell's energy is −3822.2579 eV, or −47.7782 eV per atom, against −1910.5575/40 = −47.7639 from the small cell on that mesh. On the denser mesh the supercell's is −3821.2012 eV, which is the one that the defects are compared with. The runs have no spin.

A defect's formation energy is

E_f = E_defect − E_perfect − Σ n_i μ_i,

where n_i atoms of element i are added from a reservoir at the chemical potential μ_i. With no gap to speak of in these runs, the electrons screen any charge, so only neutral cells are needed.

## The chemical potentials

The potentials must add up to the crystal's energy, and mustn't be so high that another phase would grow instead. From the competing phases that the structure search had relaxed in its learned potential, those that bound this region were picked, with the pure elements, and calculated with the supercells' settings. Each takes the form that that potential puts lowest at 0 K, or a nearly equal one, so molecular elements are solids or lone molecules with no thermal energy. A phase whose cell had already been relaxed in DFT, for the crystal's stability, keeps that cell, and only its atoms move. A large or difficult phase's cell was relaxed in the machine-learned potential that the table names, and only its atoms in DFT.

VASP's last line for each phase is this, with the cell that it's for.

```
P84             1 F= -.74743823E+03 E0= -.74743823E+03  d E =-.210086E-15
Po3             1 F= -.17708588E+03 E0= -.17708588E+03  d E =-.142558E-04
Tl8Po8          1 F= -.89810541E+03 E0= -.89809562E+03  d E =-.195847E-01
Tl10Po6         1 F= -.88634588E+03 E0= -.88633442E+03  d E =-.229216E-01
Tl1             1 F= -.52810473E+02 E0= -.52808545E+02  d E =-.385571E-02
```

A phase's energy is its E0 over its atoms, and its formation energy is that less the pure elements' in the same proportions. For the crystal that is −47.7639 − (0.2000 × (−52.8085) + 0.2000 × (−8.8981) + 0.6000 × (−59.0286)) = −0.005 eV per atom.

| Phase | Space group | Energy (eV/atom) | Formation energy (eV/atom) | In the learned potential | Source | Wall time |
|---|---|---|---|---|---|---|
| P | P2/c | −8.8981 | 0.000 | 0.000 | DFT, in PET-MAD's cell | 18 min on 60 CPU cores, with the cell held |
| Po | P3_221 | −59.0286 | 0.000 | 0.000 | DFT | 4 min on 16 CPU cores, with the cell's relaxation |
| TlPo | I4/mcm | −56.1310 | −0.212 | −0.231 | DFT | 3 min on 60 CPU cores, with the cell held |
| Tl₅Po₃ | I4/mcm | −55.3959 | −0.255 | −0.276 | DFT | 17 min on 60 CPU cores, with the cell's relaxation |
| Tl | Im-3m | −52.8085 | 0.000 | 0.000 | DFT | 3 min on 16 CPU cores, with the cell's relaxation |
| TlPPo₃ | P1 | −47.7639 | −0.005 |  | DFT |  |

With these settings the crystal lies 80 meV per atom above a mixture of P, Po and TlPo, so no chemical potentials make it stable. A choice has to be made, and the one made here is to raise every other phase by those 80 meV per atom. The crystal then just touches that mixture, and the potentials can move only as far as the mixture's own can. This describes a metastable crystal that is kept from splitting, and a potential can exceed its pure element's by that much.

Writing Δμ for a potential less the pure element's, the crystal requires 0.2000 Δμ(Tl) + 0.2000 Δμ(P) + 0.6000 Δμ(Po) = −0.005 eV. The region's corners are these, in eV.

| Δμ(Tl) | Δμ(P) | Δμ(Po) | Phases that it touches |
|---|---|---|---|
| −0.35 | 0.08 | 0.08 | P, Po, TlPo |

So the neighbouring phases leave the potentials no room, and there is only one condition, fixed by those rival phases.

## Choosing each defect's site

The small cell has 40 distinct sites, and the widest corners of the atoms' Voronoi cells give 8 distinct voids. Its vectors are (6.477, 0.000, 0.000), (−3.195, 13.228, 0.000) and (−0.218, −2.373, 16.158) Å.

| Site | Fractional coordinates | In the small cell | Nearest atom (Å) |
|---|---|---|---|
| Tl1 | 0.295 0.054 0.848 | 1 |  |
| Tl2 | 0.922 0.524 0.937 | 1 |  |
| Tl3 | 0.252 0.120 0.640 | 1 |  |
| Tl4 | 0.968 0.607 0.165 | 1 |  |
| Tl5 | 0.415 0.637 0.638 | 1 |  |
| Tl6 | 0.443 0.587 0.270 | 1 |  |
| Tl7 | 0.386 0.559 0.828 | 1 |  |
| Tl8 | 0.713 0.097 0.261 | 1 |  |
| P1 | 0.334 0.859 0.086 | 1 |  |
| P2 | 0.608 0.264 0.006 | 1 |  |
| P3 | 0.404 0.356 0.067 | 1 |  |
| P4 | 0.541 0.772 0.020 | 1 |  |
| P5 | 0.838 0.858 0.085 | 1 |  |
| P6 | 0.108 0.264 0.005 | 1 |  |
| P7 | 0.908 0.361 0.061 | 1 |  |
| P8 | 0.039 0.764 0.027 | 1 |  |
| Po1 | 0.019 0.358 0.433 | 1 |  |
| Po2 | 0.659 0.604 0.460 | 1 |  |
| Po3 | 0.440 0.326 0.233 | 1 |  |
| Po4 | 0.644 0.293 0.836 | 1 |  |
| Po5 | 0.712 0.365 0.658 | 1 |  |
| Po6 | 0.471 0.064 0.055 | 1 |  |
| Po7 | 0.808 0.856 0.456 | 1 |  |
| Po8 | 0.428 0.114 0.448 | 1 |  |
| Po9 | 0.815 0.842 0.255 | 1 |  |
| Po10 | 0.503 0.829 0.852 | 1 |  |
| Po11 | 0.976 0.874 0.674 | 1 |  |
| Po12 | 0.871 0.586 0.743 | 1 |  |
| Po13 | 0.511 0.345 0.433 | 1 |  |
| Po14 | 0.149 0.598 0.450 | 1 |  |
| Po15 | 0.951 0.349 0.236 | 1 |  |
| Po16 | 0.146 0.299 0.834 | 1 |  |
| Po17 | 0.213 0.364 0.653 | 1 |  |
| Po18 | 0.974 0.065 0.047 | 1 |  |
| Po19 | 0.302 0.842 0.456 | 1 |  |
| Po20 | 0.924 0.093 0.466 | 1 |  |
| Po21 | 0.318 0.847 0.258 | 1 |  |
| Po22 | 0.993 0.812 0.852 | 1 |  |
| Po23 | 0.488 0.894 0.677 | 1 |  |
| Po24 | 0.475 0.569 0.044 | 1 |  |
| void 1 | 0.803 0.073 0.811 | 1 | 3.31 |
| void 2 | 0.760 0.134 0.682 | 1 | 3.31 |
| void 3 | 0.195 0.062 0.229 | 1 | 3.3 |
| void 4 | 0.810 0.098 0.869 | 1 | 3.2 |
| void 5 | 0.864 0.079 0.759 | 1 | 3.19 |
| void 6 | 0.160 0.179 0.327 | 1 | 2.97 |
| void 7 | 0.113 0.044 0.306 | 1 | 2.96 |
| void 8 | 0.882 0.194 0.689 | 1 | 2.9 |

Every vacancy, interstitial and antisite was first relaxed, shaken and neutral, in the potential PET-MAD, with the far atoms held, and the lowest site of each kind went on to DFT. The table gives the energy that it returned for each, in eV, with a star where the relaxation hadn't ended. The perfect supercell's was −294.504.

| Defect | Sites | Chosen |
|---|---|---|
| Tl vacancy | Tl1 −291.354; Tl2 −291.321; Tl3 −291.227; Tl4 −291.362; Tl5 −291.122; Tl6 −291.284; Tl7 −291.356; Tl8 −291.076 | Tl4 |
| Tl interstitial | void 1 −297.381; void 2 −297.471; void 3 −297.552; void 4 −297.374; void 5 −297.376; void 6 −297.555; void 7 −297.551; void 8 −297.466 | void 6 |
| Tl-on-P antisite | P1 −290.062; P2 −290.095; P3 −290.311; P4 −290.289; P5 −290.163; P6 −290.188; P7 −290.450; P8 −290.414 | P7 |
| Tl-on-Po antisite | Po1 −293.879; Po2 −293.953; Po3 −294.072; Po4 −293.926; Po5 −293.632; Po6 −293.991; Po7 −293.906; Po8 −293.845; Po9 −293.902; Po10 −293.933; Po11 −294.053; Po12 −294.202; Po13 −293.894; Po14 −293.872; Po15 −293.830; Po16 −293.888; Po17 −293.823; Po18 −294.132; Po19 −293.877; Po20 −293.949; Po21 −293.863; Po22 −293.768; Po23 −293.752; Po24 −293.336 | Po12 |
| P vacancy | P1 −287.401; P2 −287.452; P3 −287.694; P4 −287.584; P5 −287.518; P6 −287.496*; P7 −287.872; P8 −287.872 | P8 |
| P interstitial | void 1 −298.760; void 2 −298.920; void 3 −298.549; void 4 −298.485; void 5 −299.094; void 6 −299.281; void 7 −298.807*; void 8 −298.989 | void 6 |
| P-on-Tl antisite | Tl1 −295.591; Tl2 −295.983; Tl3 −293.447*; Tl4 −295.169*; Tl5 −296.060*; Tl6 −295.822*; Tl7 −295.921; Tl8 −295.575 | Tl5 |
| P-on-Po antisite | Po1 −296.087; Po2 −295.740; Po3 −296.055; Po4 −295.931*; Po5 −296.265; Po6 −296.299; Po7 −296.114; Po8 −295.811; Po9 −296.175; Po10 −295.871; Po11 −295.802; Po12 −295.613; Po13 −296.112; Po14 −295.830; Po15 −296.016; Po16 −296.152; Po17 −295.858; Po18 −296.108; Po19 −296.104; Po20 −295.719; Po21 −296.152; Po22 −296.303; Po23 −295.840; Po24 −296.022 | Po22 |
| Po vacancy | Po1 −290.609; Po2 −290.738; Po3 −290.887; Po4 −290.939; Po5 −290.353; Po6 −291.028; Po7 −290.503; Po8 −290.758; Po9 −290.837; Po10 −290.925; Po11 −290.832; Po12 −291.090; Po13 −290.502; Po14 −290.787; Po15 −290.765; Po16 −290.888; Po17 −290.762; Po18 −291.030; Po19 −290.533; Po20 −290.761; Po21 −290.875; Po22 −290.818; Po23 −290.771*; Po24 −290.686 | Po12 |
| Po interstitial | void 1 −297.254; void 2 −297.243; void 3 −297.369*; void 4 −297.196*; void 5 −297.244; void 6 −296.795; void 7 −296.697; void 8 −297.017 | void 3 |
| Po-on-Tl antisite | Tl1 −293.998*; Tl2 −293.951; Tl3 −294.226; Tl4 −293.849; Tl5 −293.925; Tl6 −294.271; Tl7 −294.139; Tl8 −293.603 | Tl6 |
| Po-on-P antisite | P1 −290.580; P2 −290.555; P3 −290.721; P4 −290.720; P5 −290.651; P6 −290.601; P7 −290.893; P8 −291.113 | P8 |

Together these 144 relaxations took 4 min of wall time on 60 CPU cores.

## The defects, one by one

Each energy's error bar adds these in quadrature, in this order: its change with the second sampling of k, and the energy that the optimiser still expected to gain, or that of the last three steps where a large force was left. The sum goes up to the next 0.01 eV, unless it's within 0.003 eV of the one below, and is never under 0.01 eV. In VASP's lines F is the free energy and E0 the energy without smearing, which is the one used, and the count of steps starts again whenever the program did.

### The Tl vacancy, on site Tl4

#### Charge 0

VASP printed this energy after each step of the relaxation, in eV, and then these last iterations.

```
   1 F= -.37686968E+04 E0= -.37686568E+04  d E =-.800098E-01
   1 F= -.37687317E+04 E0= -.37686921E+04  d E =-.376873E+04
   2 F= -.37687438E+04 E0= -.37687048E+04  d E =-.376874E+04
   3 F= -.37687492E+04 E0= -.37687107E+04  d E =-.376875E+04
   4 F= -.37687494E+04 E0= -.37687111E+04  d E =-.376875E+04
   5 F= -.37687536E+04 E0= -.37687155E+04  d E =-.376875E+04
   6 F= -.37687577E+04 E0= -.37687197E+04  d E =-.376876E+04
   7 F= -.37687586E+04 E0= -.37687206E+04  d E =-.376876E+04
   8 F= -.37687599E+04 E0= -.37687218E+04  d E =-.376876E+04
   9 F= -.37687604E+04 E0= -.37687223E+04  d E =-.376876E+04
   1 F= -.37687612E+04 E0= -.37687232E+04  d E =-.761008E-01

       N       E                     dE             d eps       ncg     rms          rms(c)
...
DAV:   2    -0.376876468451E+04    0.11099E+00   -0.50606E-01 11565   0.141E+00    0.326E+00
DAV:   3    -0.376875864905E+04    0.60355E-02   -0.23319E-01 12390   0.108E+00    0.124E+00
DAV:   4    -0.376876180039E+04   -0.31513E-02   -0.38234E-02 11700   0.485E-01    0.471E-01
DAV:   5    -0.376876161833E+04    0.18205E-03   -0.35464E-03 11475   0.192E-01    0.241E-01
DAV:   6    -0.376876119591E+04    0.42243E-03   -0.17724E-03 10590   0.118E-01    0.692E-02
DAV:   7    -0.376876124490E+04   -0.48996E-04   -0.61699E-04  8115   0.537E-02
   1 F= -.37687612E+04 E0= -.37687232E+04  d E =-.761008E-01

  free  energy   TOTEN  =     -3768.76124490 eV
  energy  without entropy=    -3768.68514409  energy(sigma->0) =    -3768.72319450
```

It started from PET-MAD's structure, slightly shaken. In 11 steps F fell by 0.06 eV, E0 ended at −3768.7232 eV, and the largest force ended at 0.016 eV/Å. The relaxation and the second sampling of k took 86 min of wall time on 60 CPU cores.

Its atoms are P 1 to 16, Tl 17 to 31 and Po 32 to 79. These are the relaxed atoms nearest to the defect, and any others that moved far.

| Atom | From the defect (Å) | Offset x, y, z (Å) | Moved (Å) |
|---|---|---|---|
| Tl29 | 3.21 | 2.75 −0.52 1.57 | 0.42 |
| P16 | 3.27 | 0.04 2.40 −2.22 | 0.06 |
| Tl18 | 3.48 | 0.09 −0.54 −3.43 | 0.24 |
| P7 | 3.49 | 0.43 −3.05 −1.64 | 0.03 |
| Po76 | 3.56 | 1.50 2.85 1.53 | 0.06 |
| Po55 | 3.57 | −3.02 −0.29 −1.88 | 0.02 |
| Po40 | 3.58 | −1.72 2.76 1.50 | 0.04 |
| Tl21 | 3.67 | −3.22 −0.51 1.68 | 0.15 |
| Po46 | 3.80 | 0.65 −3.58 1.10 | 0.07 |
| P5 | 4.00 | −1.56 3.46 −1.24 | 0.01 |
| Po79 | 4.01 | 3.50 −0.29 −1.94 | 0.06 |
| P9 | 4.01 | 1.66 3.43 −1.25 | 0.02 |
| P3 | 4.50 | −2.83 −3.13 −1.56 | 0.02 |
| P4 | 4.65 | −3.19 2.48 −2.29 | 0.01 |

E_defect − E_perfect = −3768.7232 − (−3822.2579) = 53.535 eV.

With the second sampling of k the same atoms gave this.

```
   1 F= -.37676759E+04 E0= -.37675952E+04  d E =-.161424E+00
```

There the difference is −3767.5952 − (−3821.2012) = 53.606 eV, which is the one used, as that mesh is denser. The error bar is √(0.071² + 0.001²), which is rounded to 0.07 eV.

Against the pure elements, E_f = 53.606 + (−52.809) = 0.80 ± 0.07 eV. It becomes 0.80 + (−0.35) = 0.45 eV when fixed by the rival phases.

### The Tl interstitial, from void 6

#### Charge 0

VASP printed this energy after each step of the relaxation, in eV, and then these last iterations.

```
   1 F= -.38757312E+04 E0= -.38756777E+04  d E =-.106891E+00
   1 F= -.38757827E+04 E0= -.38757321E+04  d E =-.387578E+04
   2 F= -.38758011E+04 E0= -.38757525E+04  d E =-.387580E+04
   3 F= -.38758075E+04 E0= -.38757602E+04  d E =-.387581E+04
   4 F= -.38758085E+04 E0= -.38757642E+04  d E =-.387581E+04
   5 F= -.38758110E+04 E0= -.38757669E+04  d E =-.387581E+04
   6 F= -.38758141E+04 E0= -.38757682E+04  d E =-.387581E+04
   7 F= -.38758151E+04 E0= -.38757691E+04  d E =-.387582E+04
   8 F= -.38758011E+04 E0= -.38757575E+04  d E =-.387580E+04
   9 F= -.38758154E+04 E0= -.38757709E+04  d E =-.387582E+04
  10 F= -.38758150E+04 E0= -.38757697E+04  d E =-.387581E+04
   1 F= -.38758155E+04 E0= -.38757706E+04  d E =-.897227E-01
   1 F= -.38758055E+04 E0= -.38757628E+04  d E =-.854396E-01

       N       E                     dE             d eps       ncg     rms          rms(c)
...
DAV:   4    -0.387583038056E+04   -0.18045E+00   -0.17552E+00 12555   0.274E+00    0.352E+00
DAV:   5    -0.387581930848E+04    0.11072E-01   -0.19723E-01 12000   0.126E+00    0.196E+00
DAV:   6    -0.387580462392E+04    0.14685E-01   -0.62318E-02 12195   0.874E-01    0.853E-01
DAV:   7    -0.387580528675E+04   -0.66284E-03   -0.32696E-02 12165   0.415E-01    0.317E-01
DAV:   8    -0.387580552883E+04   -0.24208E-03   -0.32951E-03 11085   0.176E-01    0.200E-01
DAV:   9    -0.387580553542E+04   -0.65941E-05   -0.53354E-04  8100   0.665E-02
   1 F= -.38758055E+04 E0= -.38757628E+04  d E =-.854396E-01

  free  energy   TOTEN  =     -3875.80553542 eV
  energy  without entropy=    -3875.72009585  energy(sigma->0) =    -3875.76281564
```

It started from PET-MAD's structure, slightly shaken. In 13 steps F fell by 0.07 eV, E0 ended at −3875.7628 eV, and the largest force ended at 0.088 eV/Å. The relaxation and the second sampling of k took 70 min of wall time on 60 CPU cores.

Its atoms are P 1 to 16, Tl 17 to 33 and Po 34 to 81. These are the relaxed atoms nearest to the defect, and any others that moved far.

| Atom | From the defect (Å) | Offset x, y, z (Å) | Moved (Å) |
|---|---|---|---|
| Tl33 (the defect's) | 0.00 | 0.00 0.00 0.00 |  |
| Po41 | 3.51 | 1.53 0.00 3.16 | 0.13 |
| Po36 | 3.53 | 0.92 3.39 −0.33 | 0.08 |
| Po54 | 3.61 | 1.71 −3.18 0.14 | 0.06 |
| Tl32 | 3.62 | −3.61 0.17 0.06 | 0.58 |
| Po75 | 3.62 | −1.21 0.21 −3.41 | 0.12 |
| Po66 | 3.63 | −1.55 −3.28 0.05 | 0.07 |
| Tl24 | 3.75 | 3.74 0.15 0.05 | 0.30 |
| Po77 | 3.80 | −1.71 −0.37 3.37 | 0.08 |
| Po39 | 3.80 | 2.03 0.19 −3.21 | 0.05 |
| P13 | 4.00 | −1.40 −2.58 −2.71 | 0.05 |
| P1 | 4.16 | 1.83 −2.62 −2.67 | 0.05 |
| Po72 | 4.23 | −2.32 3.51 −0.34 | 0.08 |
| Po46 | 4.44 | 1.29 3.10 2.91 | 0.07 |

E_defect − E_perfect = −3875.7628 − (−3822.2579) = −53.505 eV.

With the second sampling of k the same atoms gave this.

```
   1 F= -.38748718E+04 E0= -.38747911E+04  d E =-.161512E+00
```

There the difference is −3874.7910 − (−3821.2012) = −53.590 eV, which is the one used, as that mesh is denser. The error bar is √(0.085² + 0.016²), which is rounded to 0.09 eV.

Against the pure elements, E_f = −53.590 − (−52.809) = −0.78 ± 0.09 eV. It becomes −0.78 − (−0.35) = −0.44 eV when fixed by the rival phases.

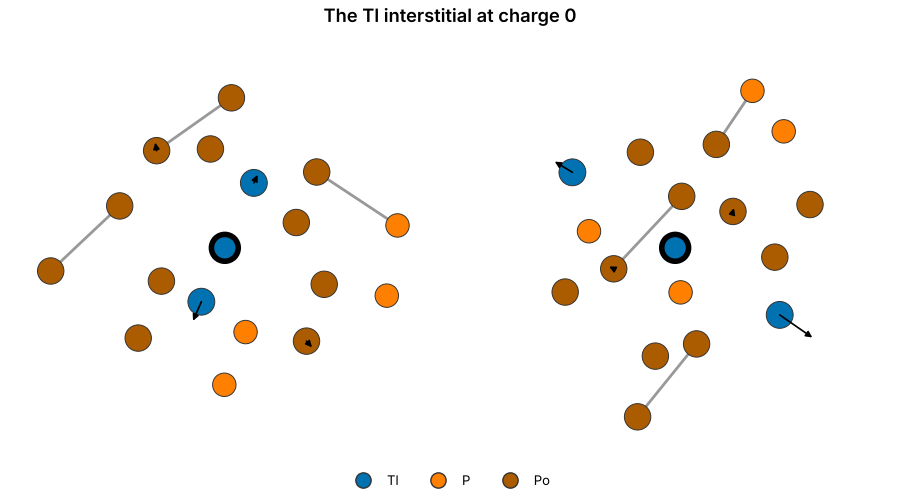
The relaxed atoms within 5.2 Å of the Tl interstitial at charge 0, in two views. The defect's own atom has a thick black ring. An arrow starts at an atom's new place and shows the move that brought it there, 2 times enlarged, where that is over 0.1 Å.

### The Tl-on-P antisite, on site P7

#### Charge 0

VASP printed this energy after each step of the relaxation, in eV, and then these last iterations.

```
   1 F= -.38652622E+04 E0= -.38652220E+04  d E =-.804292E-01
   1 F= -.38654371E+04 E0= -.38653984E+04  d E =-.386544E+04
   2 F= -.38655062E+04 E0= -.38654689E+04  d E =-.386551E+04
   3 F= -.38655393E+04 E0= -.38655019E+04  d E =-.386554E+04
   4 F= -.38655667E+04 E0= -.38655291E+04  d E =-.386557E+04
   5 F= -.38655796E+04 E0= -.38655419E+04  d E =-.386558E+04
   6 F= -.38655920E+04 E0= -.38655544E+04  d E =-.386559E+04
   7 F= -.38656004E+04 E0= -.38655634E+04  d E =-.386560E+04
   8 F= -.38656082E+04 E0= -.38655717E+04  d E =-.386561E+04
   9 F= -.38656133E+04 E0= -.38655771E+04  d E =-.386561E+04
   1 F= -.38656144E+04 E0= -.38655782E+04  d E =-.724853E-01

       N       E                     dE             d eps       ncg     rms          rms(c)
...
DAV:   3    -0.386560151658E+04    0.52372E-02   -0.55980E-01 11715   0.155E+00    0.256E+00
DAV:   4    -0.386561616774E+04   -0.14651E-01   -0.10274E-01 12615   0.750E-01    0.925E-01
DAV:   5    -0.386561533394E+04    0.83380E-03   -0.13217E-02 11010   0.469E-01    0.425E-01
DAV:   6    -0.386561423257E+04    0.11014E-02   -0.61570E-03 11595   0.254E-01    0.192E-01
DAV:   7    -0.386561440185E+04   -0.16929E-03   -0.22107E-03 10470   0.103E-01    0.814E-02
DAV:   8    -0.386561439355E+04    0.83022E-05   -0.14312E-04  4935   0.494E-02
   1 F= -.38656144E+04 E0= -.38655782E+04  d E =-.724853E-01

  free  energy   TOTEN  =     -3865.61439355 eV
  energy  without entropy=    -3865.54190825  energy(sigma->0) =    -3865.57815090
```

It started from PET-MAD's structure, slightly shaken. In 11 steps F fell by 0.35 eV, E0 ended at −3865.5781 eV, and the largest force ended at 0.031 eV/Å. The relaxation and the second sampling of k took 81 min of wall time on 60 CPU cores.

Its atoms are P 1 to 15, Tl 16 to 32 and Po 33 to 80. These are the relaxed atoms nearest to the defect, and any others that moved far.

| Atom | From the defect (Å) | Offset x, y, z (Å) | Moved (Å) |
|---|---|---|---|
| Tl16 (the defect's) | 0.00 | 0.00 0.00 0.00 | 0.98 |
| P13 | 2.82 | 1.54 −1.99 −1.27 | 0.08 |
| P2 | 2.83 | −1.63 −2.02 −1.12 | 0.16 |
| Po47 | 3.16 | 0.34 −1.69 2.65 | 0.38 |
| Tl20 | 3.18 | −0.92 2.43 1.82 | 0.69 |
| Tl18 | 3.19 | −0.70 1.74 −2.58 | 0.36 |
| P10 | 3.44 | 3.25 −1.07 −0.37 | 0.20 |
| P3 | 3.49 | −3.31 −1.06 −0.23 | 0.09 |
| Po80 | 3.56 | 3.02 1.73 −0.72 | 0.23 |
| Po56 | 4.10 | −3.58 1.91 −0.56 | 0.04 |
| Tl30 | 4.11 | 2.40 1.58 2.94 | 0.21 |
| Po35 | 4.22 | −2.94 −1.70 2.49 | 0.18 |
| Po36 | 4.30 | −1.64 −1.32 −3.75 | 0.28 |
| Po72 | 4.38 | 1.61 −1.35 −3.84 | 0.27 |
| Tl24 | 5.65 | −0.97 −4.82 2.79 | 0.41 |
| Po57 | 6.16 | 0.68 −1.73 5.87 | 0.31 |
| Po41 | 6.40 | −2.34 5.26 2.79 | 0.31 |
| Po73 | 7.42 | 1.80 0.20 −7.19 | 0.31 |

E_defect − E_perfect = −3865.5781 − (−3822.2579) = −43.320 eV.

With the second sampling of k the same atoms gave this.

```
   1 F= -.38646105E+04 E0= -.38645374E+04  d E =-.146081E+00
```

There the difference is −3864.5374 − (−3821.2012) = −43.336 eV, which is the one used, as that mesh is denser. The error bar is √(0.016² + 0.002²), which is rounded to 0.02 eV.

Against the pure elements, E_f = −43.336 − (−52.809) + (−8.898) = 0.57 ± 0.02 eV. It becomes 0.57 − (−0.35) + (0.08) = 1.00 eV when fixed by the rival phases.

### The Tl-on-Po antisite, on site Po12

#### Charge 0

VASP printed this energy after each step of the relaxation, in eV, and then these last iterations.

```
   1 F= -.38164554E+04 E0= -.38164253E+04  d E =-.602055E-01
   1 F= -.38165867E+04 E0= -.38165597E+04  d E =-.381659E+04
   2 F= -.38166257E+04 E0= -.38166002E+04  d E =-.381663E+04
   3 F= -.38166433E+04 E0= -.38166185E+04  d E =-.381664E+04
   4 F= -.38166554E+04 E0= -.38166311E+04  d E =-.381666E+04
   5 F= -.38166258E+04 E0= -.38166023E+04  d E =-.381663E+04
   6 F= -.38166643E+04 E0= -.38166406E+04  d E =-.381666E+04
   7 F= -.38166660E+04 E0= -.38166418E+04  d E =-.381667E+04
   8 F= -.38166639E+04 E0= -.38166399E+04  d E =-.381666E+04
   9 F= -.38166712E+04 E0= -.38166473E+04  d E =-.381667E+04
  10 F= -.38166702E+04 E0= -.38166461E+04  d E =-.381667E+04
  11 F= -.38166735E+04 E0= -.38166495E+04  d E =-.381667E+04
  12 F= -.38166424E+04 E0= -.38166182E+04  d E =-.381664E+04
  13 F= -.38166743E+04 E0= -.38166504E+04  d E =-.381667E+04
   1 F= -.38166750E+04 E0= -.38166509E+04  d E =-.481356E-01

       N       E                     dE             d eps       ncg     rms          rms(c)
...
DAV:   2    -0.381665234432E+04    0.37711E+00   -0.19329E+00 11250   0.255E+00    0.680E+00
DAV:   3    -0.381666990697E+04   -0.17563E-01   -0.82441E-01 12270   0.182E+00    0.200E+00
DAV:   4    -0.381667633330E+04   -0.64263E-02   -0.10535E-01 11370   0.846E-01    0.786E-01
DAV:   5    -0.381667557296E+04    0.76034E-03   -0.98115E-03 11460   0.340E-01    0.380E-01
DAV:   6    -0.381667494549E+04    0.62748E-03   -0.41180E-03 11640   0.168E-01    0.124E-01
DAV:   7    -0.381667500801E+04   -0.62528E-04   -0.10041E-03  9795   0.768E-02
   1 F= -.38166750E+04 E0= -.38166509E+04  d E =-.481356E-01

  free  energy   TOTEN  =     -3816.67500801 eV
  energy  without entropy=    -3816.62687238  energy(sigma->0) =    -3816.65094020
```

It started from PET-MAD's structure, slightly shaken. In 15 steps F fell by 0.22 eV, E0 ended at −3816.6509 eV, and the largest force ended at 0.015 eV/Å. The relaxation and the second sampling of k took 70 min of wall time on 60 CPU cores.

Its atoms are P 1 to 16, Tl 17 to 33 and Po 34 to 80. These are the relaxed atoms nearest to the defect, and any others that moved far.

| Atom | From the defect (Å) | Offset x, y, z (Å) | Moved (Å) |
|---|---|---|---|
| Tl25 (the defect's) | 0.00 | 0.00 0.00 0.00 | 1.67 |
| Po38 | 3.44 | −1.01 −3.29 0.10 | 0.16 |
| Po44 | 3.48 | −0.68 3.38 0.44 | 0.03 |
| Po70 | 3.51 | 1.33 0.25 −3.24 | 0.10 |
| Po35 | 3.56 | −1.88 0.26 −3.01 | 0.09 |
| Tl30 | 3.58 | 3.48 0.80 −0.19 | 0.84 |
| Po73 | 3.83 | 2.21 −3.12 0.09 | 0.28 |
| Po54 | 3.83 | −0.34 1.90 3.31 | 0.18 |
| Tl21 | 3.87 | −3.85 0.35 −0.05 | 0.18 |
| Tl32 | 4.20 | 2.96 −1.03 2.80 | 0.17 |
| Tl23 | 4.34 | −3.02 −1.38 2.80 | 0.62 |
| Po79 | 4.75 | 2.53 3.98 0.59 | 0.28 |
| Po57 | 4.75 | 1.13 −2.93 −3.57 | 0.03 |
| Po75 | 4.90 | 1.46 3.46 −3.15 | 0.01 |
| Tl19 | 7.02 | −2.76 −6.45 −0.31 | 0.34 |

E_defect − E_perfect = −3816.6509 − (−3822.2579) = 5.607 eV.

With the second sampling of k the same atoms gave this.

```
   1 F= -.38156746E+04 E0= -.38156075E+04  d E =-.134073E+00
```

There the difference is −3815.6075 − (−3821.2012) = 5.594 eV, which is the one used, as that mesh is denser. The error bar is √(0.013² + 0.000²), which is rounded to 0.02 eV.

Against the pure elements, E_f = 5.594 − (−52.809) + (−59.029) = −0.63 ± 0.02 eV. It becomes −0.63 − (−0.35) + (0.08) = −0.20 eV when fixed by the rival phases.

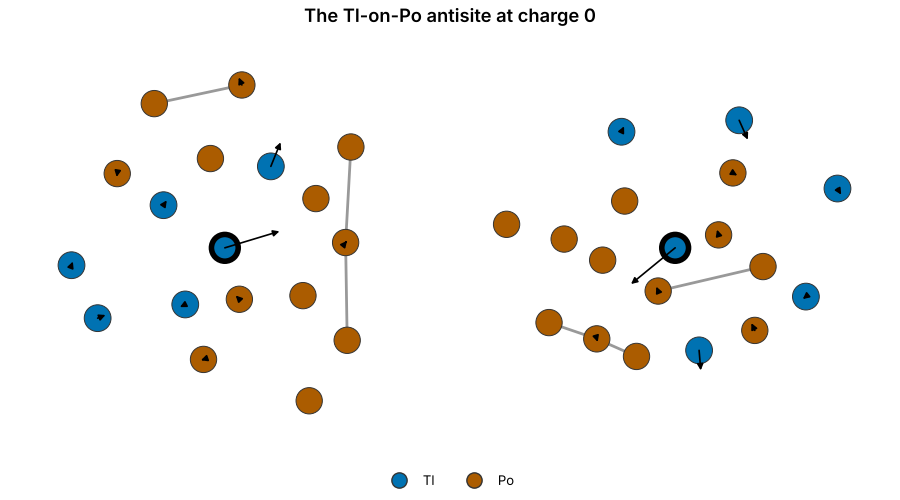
The relaxed atoms within 5.2 Å of the Tl-on-Po antisite at charge 0, in two views. The defect's own atom has a thick black ring. An arrow starts at an atom's new place and shows the move that brought it there, at true scale, where that is over 0.1 Å.

### The P vacancy, on site P8

#### Charge 0

VASP printed this energy after each step of the relaxation, in eV, and then these last iterations.

```
   1 F= -.38123455E+04 E0= -.38123006E+04  d E =-.897862E-01
   1 F= -.38124716E+04 E0= -.38124278E+04  d E =-.381247E+04
   2 F= -.38125337E+04 E0= -.38124910E+04  d E =-.381253E+04
   3 F= -.38125853E+04 E0= -.38125436E+04  d E =-.381259E+04
   4 F= -.38125871E+04 E0= -.38125472E+04  d E =-.381259E+04
   5 F= -.38126369E+04 E0= -.38125965E+04  d E =-.381264E+04
   6 F= -.38126511E+04 E0= -.38126107E+04  d E =-.381265E+04
   7 F= -.38126644E+04 E0= -.38126243E+04  d E =-.381266E+04
   8 F= -.38126701E+04 E0= -.38126302E+04  d E =-.381267E+04
   9 F= -.38126639E+04 E0= -.38126243E+04  d E =-.381266E+04
  10 F= -.38126742E+04 E0= -.38126345E+04  d E =-.381267E+04
  11 F= -.38126775E+04 E0= -.38126377E+04  d E =-.381268E+04
  12 F= -.38126714E+04 E0= -.38126313E+04  d E =-.381267E+04
  13 F= -.38126767E+04 E0= -.38126369E+04  d E =-.381268E+04
  14 F= -.38125955E+04 E0= -.38125562E+04  d E =-.381260E+04
  15 F= -.38126815E+04 E0= -.38126419E+04  d E =-.381268E+04
   1 F= -.38126813E+04 E0= -.38126420E+04  d E =-.787531E-01

       N       E                     dE             d eps       ncg     rms          rms(c)
...
DAV:   3    -0.381265802638E+04    0.87418E-01   -0.15565E+00 11970   0.285E+00    0.433E+00
DAV:   4    -0.381268735581E+04   -0.29329E-01   -0.31552E-01 12165   0.148E+00    0.150E+00
DAV:   5    -0.381268366748E+04    0.36883E-02   -0.33290E-02 11160   0.578E-01    0.839E-01
DAV:   6    -0.381268101348E+04    0.26540E-02   -0.15025E-02 11880   0.342E-01    0.305E-01
DAV:   7    -0.381268133658E+04   -0.32310E-03   -0.44978E-03 10620   0.156E-01    0.143E-01
DAV:   8    -0.381268134030E+04   -0.37189E-05   -0.28014E-04  5925   0.603E-02
   1 F= -.38126813E+04 E0= -.38126420E+04  d E =-.787531E-01

  free  energy   TOTEN  =     -3812.68134030 eV
  energy  without entropy=    -3812.60258716  energy(sigma->0) =    -3812.64196373
```

It started from PET-MAD's structure, slightly shaken. In 17 steps F fell by 0.34 eV, E0 ended at −3812.6420 eV, and the largest force ended at 0.031 eV/Å. The relaxation and the second sampling of k took 111 min of wall time on 60 CPU cores.

Its atoms are P 1 to 15, Tl 16 to 31 and Po 32 to 79. These are the relaxed atoms nearest to the defect, and any others that moved far.

| Atom | From the defect (Å) | Offset x, y, z (Å) | Moved (Å) |
|---|---|---|---|
| P1 | 1.80 | 1.44 0.89 0.62 | 0.43 |
| P12 | 2.06 | −1.52 0.94 1.02 | 0.19 |
| Po77 | 2.91 | −0.41 0.99 −2.70 | 0.14 |
| Tl25 | 3.07 | −0.01 −2.70 −1.46 | 0.27 |
| Tl27 | 3.22 | 0.03 −2.39 2.15 | 0.07 |
| P11 | 3.26 | −3.25 0.20 0.00 | 0.15 |
| P4 | 3.27 | 3.26 0.15 −0.23 | 0.12 |
| Po52 | 3.72 | 1.54 0.52 3.34 | 0.40 |
| Po73 | 3.92 | −1.51 3.57 0.58 | 0.40 |
| Po37 | 3.97 | 1.75 3.54 0.43 | 0.35 |
| Po79 | 4.01 | −3.11 −2.52 0.29 | 0.14 |
| Po64 | 4.02 | −1.72 0.42 3.60 | 0.10 |
| Po41 | 4.22 | 2.84 1.18 −2.89 | 0.18 |
| Po55 | 4.33 | 3.44 −2.61 0.20 | 0.10 |
| Po62 | 7.51 | −1.77 0.29 7.29 | 0.42 |
